# Bound pairs of defects: Al5Bi2Cl21, polymorph F1

The nominal charges in Al5Bi2Cl21 are Al +3, Bi +3 and Cl -1.

Defects of opposite charge attract, and two antisites that undo each other can sit side by side. So the cheapest neutral exchanges or pairs of vacancies were put in one cell and relaxed, the first on its chosen site and the second on the nearest site of its kind. A vacancy near its own interstitial wasn't tried. Such a pair may heal, but where it doesn't it can be much cheaper than the two apart. Such a cell is neutral, but its dipole still meets its images. That is taken away as for two point charges, of the size that the two have when apart, in the static permittivity, and half of it joins the error bar, taken at their nominal charges if those are larger.

The supercell of 56 atoms, the settings of VASP's r²SCAN+rVV10, the formation energy and the crystal's chemical potentials are those of the native point defects. There the perfect cell's energy was −632.9892 eV, and HSE06's band edges gave E_v = 0.237 eV and a gap of 4.67 eV.

## The Al-on-Bi antisite with the Bi-on-Al antisite

The two sites are 3.73 Å apart in the perfect crystal. VASP printed this energy after each step of the relaxation, in eV, and then these last iterations.

```
   1 F= -.62432413E+03 E0= -.62432411E+03  d E =-.385695E-04
   1 F= -.63001164E+03 E0= -.63001164E+03  d E =-.630012E+03
   2 F= -.63181206E+03 E0= -.63181206E+03  d E =-.631812E+03
   3 F= -.63258975E+03 E0= -.63258975E+03  d E =-.632590E+03
   4 F= -.63268386E+03 E0= -.63268386E+03  d E =-.632684E+03
   5 F= -.63281638E+03 E0= -.63281638E+03  d E =-.632816E+03
   6 F= -.63287423E+03 E0= -.63287423E+03  d E =-.632874E+03
   7 F= -.63288647E+03 E0= -.63288647E+03  d E =-.632886E+03
   8 F= -.63289714E+03 E0= -.63289714E+03  d E =-.632897E+03
   9 F= -.63289976E+03 E0= -.63289976E+03  d E =-.632900E+03
  10 F= -.63290207E+03 E0= -.63290207E+03  d E =-.632902E+03
  11 F= -.63290353E+03 E0= -.63290353E+03  d E =-.632904E+03
  12 F= -.63290507E+03 E0= -.63290507E+03  d E =-.632905E+03
   1 F= -.63290609E+03 E0= -.63290609E+03  d E =-.182604E-18
   1 F= -.63288439E+03 E0= -.63288439E+03  d E =-.101320E-19
   1 F= -.63290625E+03 E0= -.63290625E+03  d E =-.479318E-19

       N       E                     dE             d eps       ncg     rms          rms(c)
...
DAV:   5    -0.632995163807E+03    0.17852E-01   -0.33978E-01   408   0.139E+00    0.353E+00
DAV:   6    -0.632906807367E+03    0.88356E-01   -0.18079E-01   376   0.109E+00    0.185E+00
DAV:   7    -0.632908467289E+03   -0.16599E-02   -0.14233E-01   392   0.741E-01    0.888E-01
DAV:   8    -0.632906274491E+03    0.21928E-02   -0.10293E-02   400   0.254E-01    0.402E-01
DAV:   9    -0.632906249508E+03    0.24982E-04   -0.53171E-03   400   0.178E-01    0.252E-01
DAV:  10    -0.632906254353E+03   -0.48451E-05   -0.65964E-04   360   0.116E-01
   1 F= -.63290625E+03 E0= -.63290625E+03  d E =-.479318E-19

  free  energy   TOTEN  =      -632.90625435 eV
  energy  without entropy=     -632.90625435  energy(sigma->0) =     -632.90625435
```

With the other k-point the same atoms gave this.

```
   1 F= -.63291239E+03 E0= -.63291239E+03  d E =-.109683E-28
```

Among the native defects, the two relaxed states gave these values.

| State | E_defect − E_perfect (eV) | Far atoms' constant (V) | E_corr (eV) | E_f against the pure elements, at E_F = 0 (eV) |
|---|---|---|---|---|
| Al-on-Bi antisite at 0 | 49.046 | 0.000 | 0.000 | −2.50 |
| Bi-on-Al antisite at 0 | −48.792 | 0.000 | 0.000 | 2.76 |

The pair's cell lies −632.9062 − (−632.9892) = 0.083 eV from the perfect one, and its largest force ended at 0.029 eV/Å. The relaxation and the second sampling of k took 13 min of wall time on 16 CPU cores. Far apart the two are cheapest at charges 0 and 0, where they cost (49.046) + (0.000) + (−48.792) + (0.000) = 0.255 eV, counting each one's difference and its correction. Their binding energy is 0.255 − (0.083) = 0.17 ± 0.02 eV, where a positive value means that they attract. The error bar covers the k-points, the corrections and the three relaxations, and leaves out strain between images and the functional. An exchange adds and removes nothing, so the pair costs 0.08 eV under any conditions.

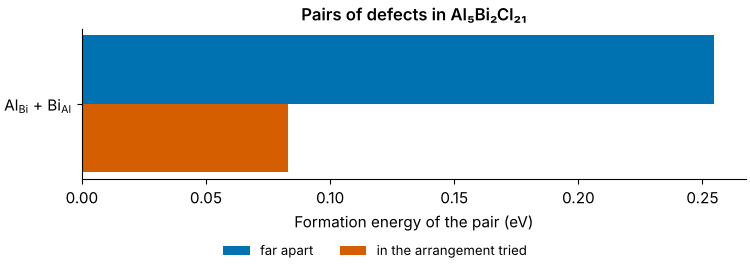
Each neutral pair's formation energy with its two defects far apart, and with the second on the nearest site of its kind to the first one's chosen site, which needn't be the closest pair in the crystal. The difference is their binding energy. A subscript is the site.

One arrangement of each pair was tried: the first defect on its chosen site, and the second on the nearest to that, which needn't be its own best. Another may bind more strongly.
